# Inelastic neutron scattering: Sr3V5F26, polymorph S2

The nominal charges in Sr3V5F26 are Sr +2, V +4 and F -1.

The phonons here are calculated in the learned interatomic potential that was used for the structure search.

A neutron that creates a phonon loses that phonon's energy, so the scattering at each momentum transfer Q maps the spectrum. For one mode of angular frequency ω and eigenvector e, the strength is |Σ b·exp(−Q·U·Q/2)·(Q·e)/√m|²·(n + 1)·ħ/(2ω). Σ runs over the primitive cell's N atoms, b is the natural element's coherent scattering length in pymatgen's table, U the atom's mean square displacement, m its mass and n the mode's occupation. The dynamical matrix is taken at Q with the atoms' positions in its phases, so e already holds the phase factor through which the atoms interfere. S(Q, E) is the sum of the strengths in an energy bin, averaged over the directions of Q, and divided by N and by the bin's width. Modes under 0.1 THz are left out.

## Polymorph S2

The phonons are the learned potential's, from a supercell of 2992 atoms. In each of 40 shells of Q, 0.25 1/Å thick, 100 vectors were drawn at random. The table gives S(Q, E) in thousandths of fm² per meV and atom, averaged over ranges of Q in 1/Å. Empty rows are skipped. Below the optical modes the scattering comes from few of the vectors, and is the least sure. Warming fills the low modes, but its thermal factor also weakens every one-phonon line, so the warm spectrum can lie under the cold one at high energies.

| Energy (meV) | 20 K, Q 0 to 2 | 20 K, Q 2 to 4 | 20 K, Q 4 to 6 | 20 K, Q 6 to 8 | 20 K, Q 8 to 10 | 300 K, Q 2 to 10 |
| --- | --- | --- | --- | --- | --- | --- |
| 0.0 to 2.5 | 0.3 | 6.1 | 18.5 | 17.9 | 36.1 | 93.4 |
| 2.5 to 5.0 | 1.8 | 41.3 | 110.4 | 167.3 | 241.0 | 366.9 |
| 5.0 to 7.5 | 1.7 | 45.1 | 107.1 | 174.7 | 243.5 | 282.3 |
| 7.5 to 10.0 | 1.8 | 42.5 | 100.8 | 158.2 | 234.6 | 207.9 |
| 10.0 to 12.6 | 1.9 | 44.3 | 104.5 | 171.5 | 238.9 | 178.3 |
| 12.6 to 15.1 | 2.2 | 38.6 | 93.2 | 149.0 | 216.1 | 138.1 |
| 15.1 to 17.6 | 2.1 | 32.1 | 79.2 | 132.7 | 182.5 | 106.4 |
| 17.6 to 20.1 | 2.2 | 30.6 | 73.9 | 122.5 | 174.6 | 90.4 |
| 20.1 to 22.6 | 2.5 | 29.8 | 72.3 | 124.7 | 173.4 | 81.9 |
| 22.6 to 25.1 | 2.2 | 19.2 | 46.6 | 82.1 | 111.0 | 48.1 |
| 25.1 to 27.6 | 1.5 | 12.9 | 32.0 | 56.0 | 74.9 | 31.5 |
| 27.6 to 30.1 | 2.1 | 16.1 | 39.6 | 69.0 | 98.8 | 36.1 |
| 30.1 to 32.6 | 2.2 | 11.7 | 28.8 | 51.8 | 71.6 | 25.9 |
| 32.6 to 35.2 | 3.2 | 12.5 | 32.9 | 57.5 | 82.8 | 28.2 |
| 35.2 to 37.7 | 3.8 | 13.1 | 34.0 | 63.1 | 86.6 | 29.6 |
| 37.7 to 40.2 | 3.8 | 12.5 | 35.3 | 63.3 | 92.3 | 29.8 |
| 40.2 to 42.7 | 2.2 | 6.4 | 17.5 | 33.3 | 46.6 | 15.4 |
| 42.7 to 45.2 | 2.2 | 7.3 | 19.3 | 35.7 | 51.3 | 15.3 |
| 45.2 to 47.7 | 0.4 | 1.9 | 4.7 | 8.5 | 12.0 | 3.8 |
| 47.7 to 50.2 | 0.4 | 1.7 | 4.9 | 8.3 | 11.9 | 4.2 |
| 50.2 to 52.7 | 0.3 | 1.5 | 4.1 | 7.5 | 10.9 | 3.7 |
| 55.2 to 57.8 | 0.1 | 0.9 | 2.3 | 4.5 | 6.1 | 2.0 |
| 57.8 to 60.3 | 0.3 | 2.9 | 7.5 | 13.3 | 18.3 | 6.5 |
| 60.3 to 62.8 | 0.4 | 5.2 | 12.7 | 22.6 | 32.5 | 10.9 |
| 62.8 to 65.3 | 0.2 | 2.4 | 6.3 | 11.2 | 15.9 | 5.5 |
| 65.3 to 67.8 | 0.2 | 1.8 | 4.0 | 7.4 | 11.3 | 3.6 |
| 67.8 to 70.3 | 0.0 | 0.2 | 0.4 | 1.0 | 1.3 | 0.5 |
| 70.3 to 72.8 | 0.2 | 2.5 | 6.1 | 10.6 | 15.3 | 5.1 |
| 72.8 to 75.3 | 0.3 | 3.0 | 7.9 | 13.6 | 18.9 | 6.0 |
| 75.3 to 77.8 | 0.4 | 2.6 | 6.4 | 11.3 | 16.4 | 5.1 |
| 77.8 to 80.4 | 0.4 | 2.2 | 5.6 | 10.0 | 15.0 | 4.5 |
| 80.4 to 82.9 | 0.6 | 2.5 | 6.8 | 11.8 | 17.0 | 5.1 |
| 82.9 to 85.4 | 1.0 | 3.0 | 8.2 | 15.2 | 23.2 | 6.6 |
| 85.4 to 87.9 | 0.6 | 1.9 | 5.2 | 9.5 | 13.9 | 4.0 |
| 87.9 to 90.4 | 0.2 | 0.9 | 2.4 | 4.5 | 6.5 | 1.8 |
| 90.4 to 92.9 | 0.1 | 0.7 | 1.8 | 3.1 | 4.4 | 1.3 |
| 92.9 to 95.4 | 0.1 | 0.7 | 1.7 | 2.7 | 4.1 | 1.2 |
| 95.4 to 97.9 | 0.0 | 0.1 | 0.3 | 0.4 | 0.9 | 0.2 |

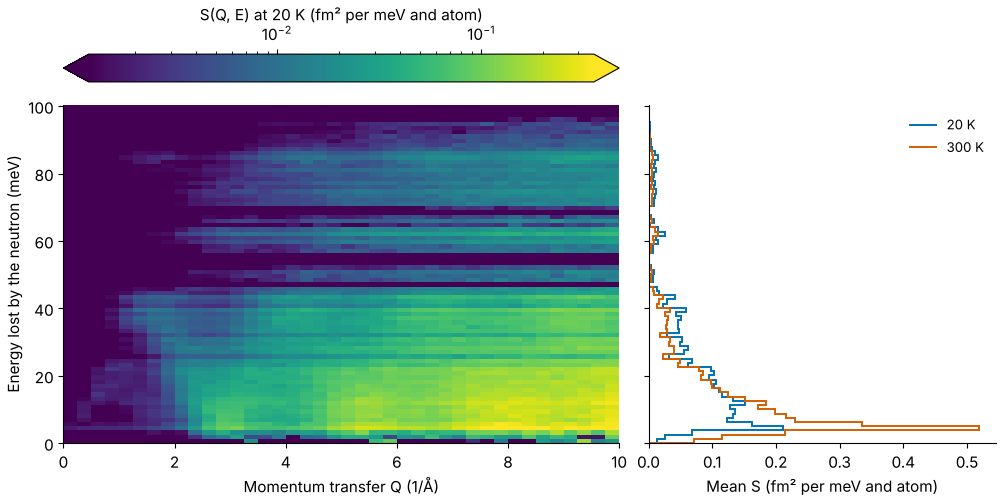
The coherent one-phonon scattering by a powder of S2 at 20 K (left, on a logarithmic scale), and its mean over Q from 2 to 10 1/Å at two temperatures (right). The speckle comes from sampling 100 vectors in each shell of Q.

These are the peaks of the mean spectrum at 20 K. A peak is a bin, 1.26 meV wide, that stands over three combined standard errors above the dip between it and any higher one. The search starts after the first bin that lies wholly above 0.1 THz, and at most the ten highest are listed.

| Energy (meV) | THz | S (fm² per meV and atom) | Standard error of S over ten batches of directions |
| --- | --- | --- | --- |
| 4.4 | 1.06 | 0.2119 | ±0.0044 |
| 11.9 | 2.88 | 0.1514 | ±0.0026 |
| 20.7 | 5.01 | 0.1025 | ±0.0009 |
| 24.5 | 5.92 | 0.0678 | ±0.0010 |
| 28.2 | 6.83 | 0.0622 | ±0.0007 |
| 30.8 | 7.44 | 0.0532 | ±0.0003 |
| 37.0 | 8.96 | 0.0514 | ±0.0006 |
| 39.5 | 9.56 | 0.0584 | ±0.0006 |
| 43.3 | 10.47 | 0.0409 | ±0.0005 |
| 62.1 | 15.03 | 0.0253 | ±0.0004 |

## Limits

As a test, six supercells were drawn from the harmonic phonons' own distribution of displacements, with zero-point motion. This is the rms force that the harmonic constants miss in them, as a share of the whole, at the first of 100, 300 and 600 K where it passes 40%. The test's supercell is smaller than the phonons', and has harmonic constants of its own. A large share need not shift an element's mean frequency much.

| T (K) | All atoms of S2 | F | V | Sr |
| --- | --- | --- | --- | --- |
| 300 | 31% | 34% | 26% | 42% |
| 600 | 46% | 48% | 39% | 56% |

The bars cover the sampling alone. Incoherent scattering, absorption, scattering by several phonons and the modes' widths are left out, as is which Q and E an instrument can reach. In S2 46% of the rms force at 600 K isn't harmonic, so its values at that temperature and above are rough. For Sr in S2 42% of the rms force isn't harmonic at 300 K, so that element's motion is rough from there. No separate long-range electric term is added to the phonons, so the splitting of longitudinal from transverse optical modes is missing at Γ and rough near it. The potential has no spins, and magnetic scattering is left out.
